# Work function: Os5Pd3, polymorph S2

The slabs' levels are VASP's, in r²SCAN+rVV10.

Os5Pd3 is treated as an alloy, with no charges.

## Set-up

The slabs are cut from polymorph S2, as DFT relaxed it. The slabs are those of the surface energies, with the same indices.

As it is calculated here, without spin or U, the crystal is a metal, so it has a work function and no band edges. That is the energy from the Fermi level to the vacuum just outside a face.

## The (104) face

The slab has 80 atoms in 5 repeats of the crystal, and as cut is 12.9 Å thick. No thicker one was run in DFT.

This is VASP's electrostatic energy of an electron, averaged over planes, on the slab's own zero. Each pair is a height above the slab's middle in Å and the energy in eV.

```
−13.16 7.268; −12.66 7.268; −12.16 7.268; −11.66 7.268; −11.16 7.268; −10.66 7.268; −10.16 7.267; −9.66 7.266; −9.16 7.262; −8.66 7.245; −8.16 7.179; −7.66 6.938; −7.16 6.042; −6.66 3.382; −6.16 −1.389; −5.66 −6.440; −5.16 −8.677; −4.66 −8.563; −4.16 −8.860; −3.66 −9.918; −3.16 −10.993; −2.66 −9.872; −2.16 −8.089; −1.66 −8.556; −1.16 −10.124; −0.66 −11.000; −0.16 −9.467; 0.34 −8.129; 0.84 −9.036; 1.34 −10.615; 1.84 −10.916; 2.34 −9.170; 2.84 −8.881; 3.34 −10.153; 3.84 −10.945; 4.34 −9.456; 4.84 −5.186; 5.34 −1.441; 5.84 1.173; 6.34 3.665; 6.84 5.819; 7.34 6.919; 7.84 7.194; 8.34 7.262; 8.84 7.279; 9.34 7.284; 9.84 7.285; 10.34 7.286; 10.84 7.286; 11.34 7.286; 11.84 7.287; 12.34 7.287; 12.84 7.287; 13.34 7.287
```

The vacuum level, read 1.5 Å from the cell's edge, is 7.268 eV below the slab and 7.287 above it. It changes by 0.001 eV over the next 0.7 Å inward.

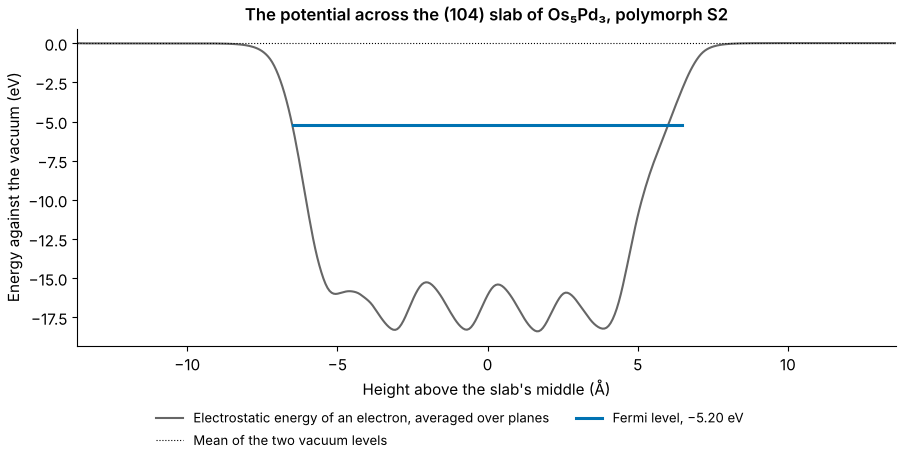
The potential across the (104) slab in r²SCAN+rVV10, with its Fermi level.

```
 E-fermi :   2.0783     XC(G=0):  -7.3343     alpha+bet : -7.0460
```

The slab's Fermi level is 2.078 eV, so its work function is 5.19 and 5.21 eV below and above.

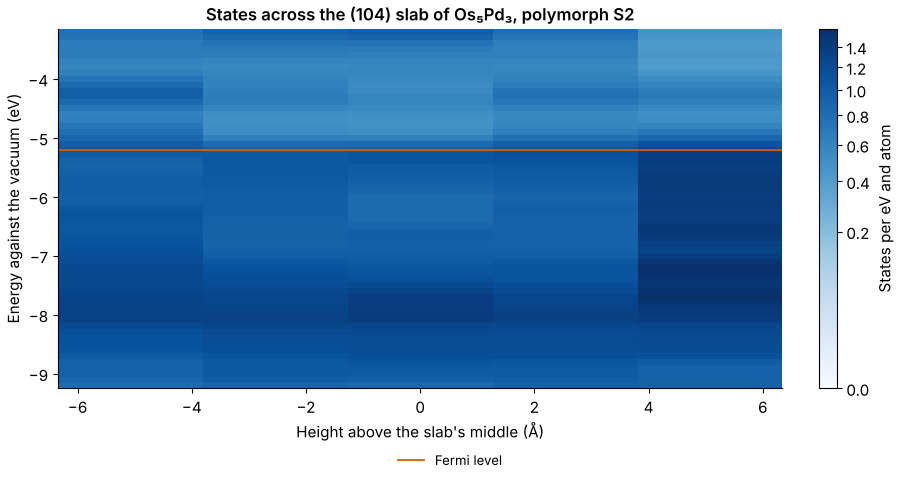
The density of states in slices across the (104) slab in r²SCAN+rVV10, counting only what lies within the atoms' spheres, with each atom shared between its two nearest slices. It comes from a 12×1×1 mesh with each level broadened by a Gaussian of 0.1 eV, so edges are blurred and a wide band can show false dips. The colour scale is stretched at its low end, so that faint states show.

## The (1 0 16) face

The slab has 80 atoms in 5 repeats of the crystal, and as cut is 11.1 Å thick. No thicker one was run in DFT.

This is VASP's electrostatic energy of an electron, averaged over planes, on the slab's own zero. Each pair is a height above the slab's middle in Å and the energy in eV.

```
−12.23 7.387; −11.73 7.387; −11.23 7.388; −10.73 7.387; −10.23 7.387; −9.73 7.387; −9.23 7.387; −8.73 7.385; −8.23 7.377; −7.73 7.348; −7.23 7.242; −6.73 6.847; −6.23 5.391; −5.73 1.189; −5.23 −6.879; −4.73 −12.122; −4.23 −9.014; −3.73 −6.235; −3.23 −8.922; −2.73 −13.149; −2.23 −11.215; −1.73 −6.596; −1.23 −7.014; −0.73 −11.606; −0.23 −12.705; 0.27 −8.182; 0.77 −6.306; 1.27 −9.265; 1.77 −13.009; 2.27 −10.707; 2.77 −6.598; 3.27 −7.559; 3.77 −12.081; 4.27 −12.236; 4.77 −6.314; 5.27 −1.094; 5.77 3.142; 6.27 6.036; 6.77 7.040; 7.27 7.311; 7.77 7.385; 8.27 7.404; 8.77 7.409; 9.27 7.411; 9.77 7.411; 10.27 7.412; 10.77 7.412; 11.27 7.412; 11.77 7.412; 12.27 7.412
```

The vacuum level, read 1.5 Å from the cell's edge, is 7.388 eV below the slab and 7.412 above it. It changes by 0.001 eV over the next 0.7 Å inward.

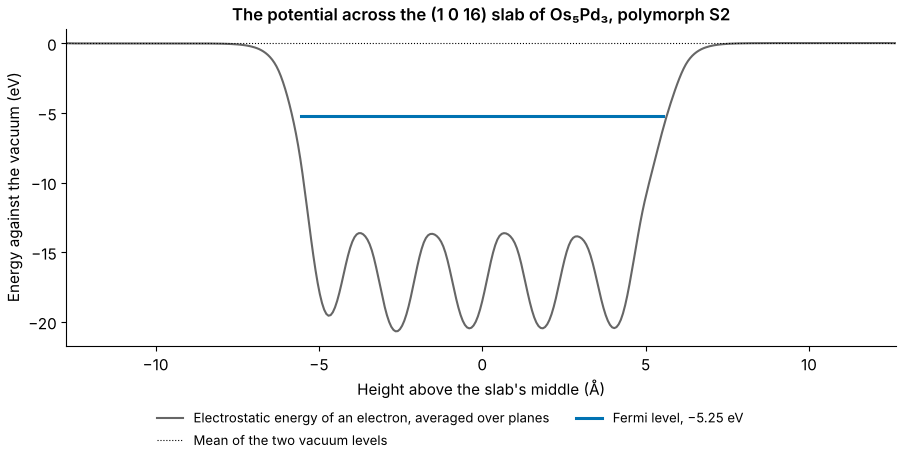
The potential across the (1 0 16) slab in r²SCAN+rVV10, with its Fermi level.

```
 E-fermi :   2.1487     XC(G=0):  -7.4939     alpha+bet : -7.1487
```

The slab's Fermi level is 2.149 eV, so its work function is 5.24 and 5.26 eV below and above.

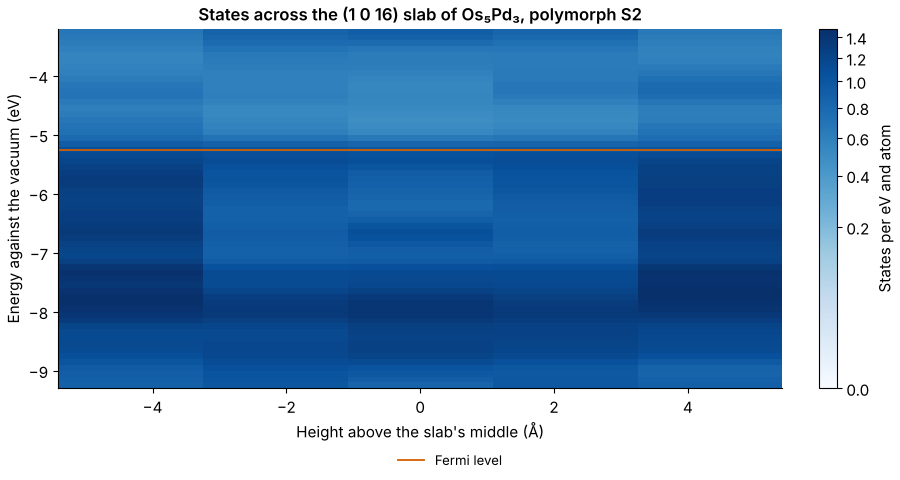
The density of states in slices across the (1 0 16) slab in r²SCAN+rVV10, counting only what lies within the atoms' spheres, with each atom shared between its two nearest slices. It comes from a 12×1×1 mesh with each level broadened by a Gaussian of 0.1 eV, so edges are blurred and a wide band can show false dips. The colour scale is stretched at its low end, so that faint states show.

## Result and limits

In r²SCAN+rVV10 the work function is 5.19 and 5.21 eV on the two sides of (104) and 5.24 and 5.26 eV on the two sides of (1 0 16). The faces are clean and in vacuum. Water, adsorbates or another termination add dipoles, which would move these levels. Spin–orbit coupling is left out. (104) is at PET-MAD's geometry, and has no error bar. (1 0 16) is at PET-MAD's geometry, and has no error bar.
